# The orderings of MnSn4HN3 on framework F2

The nominal charges in MnSn4HN3 are Mn +2, Sn +2, H -1 and N -3. This lists ways in which its elements can be arranged on one framework, each relaxed, atoms and cell together. These energies come from a learned interatomic potential, not from DFT, and are for static structures at zero pressure.

Framework F2 was taken from state S17. In its cell of 54 atoms, Mn and Sn share sites, which gives 593775 arrangements. With the shared sites taken as alike it has space group P1, and 1 symmetry operations map the cell on itself. 1106 distinct ones were relaxed. A lattice cluster expansion proposed most of them, by importance sampling, but every energy is the potential's own. In 362 the atoms left the framework as they relaxed.

The mean cell, in Å and degrees: a 6.703, b 8.762, c 16.874, α 97.9, β 94.5, γ 101.0
Its other atoms, in fractional coordinates:
H 0.509 0.942 0.161
H 0.300 0.215 0.021
H 0.186 0.467 0.034
H 0.986 0.870 0.156
H 0.798 0.218 0.019
H 0.537 0.465 0.037
N 0.478 0.865 0.108
N 0.676 0.021 0.627
N 0.852 0.858 0.455
N 0.013 0.353 0.630
N 0.299 0.176 0.076
N 0.186 0.192 0.458
N 0.341 0.686 0.629
N 0.146 0.504 0.089
N 0.020 0.526 0.458
N 0.968 0.843 0.095
N 0.176 0.019 0.628
N 0.353 0.858 0.456
N 0.508 0.352 0.630
N 0.799 0.178 0.074
N 0.684 0.193 0.456
N 0.843 0.686 0.627
N 0.617 0.504 0.092
N 0.519 0.526 0.461
The shared sites:
1 0.642 0.982 0.501
2 0.698 0.878 0.859
3 0.725 0.927 0.035
4 0.809 0.814 0.317
5 0.636 0.812 0.684
6 0.976 0.316 0.504
7 0.508 0.184 0.859
8 0.088 0.287 0.142
9 0.146 0.155 0.320
10 0.471 0.146 0.687
11 0.309 0.651 0.504
12 0.819 0.512 0.867
13 0.895 0.598 0.050
14 0.982 0.479 0.318
15 0.803 0.484 0.686
16 0.142 0.980 0.502
17 0.165 0.840 0.861
18 0.232 0.927 0.036
19 0.314 0.816 0.322
20 0.134 0.813 0.687
21 0.476 0.316 0.504
22 0.023 0.207 0.859
23 0.591 0.286 0.144
24 0.647 0.159 0.318
25 0.969 0.146 0.687
26 0.810 0.650 0.502
27 0.372 0.545 0.861
28 0.427 0.646 0.155
29 0.478 0.476 0.321
30 0.305 0.483 0.689

Each line gives the elements on the shared sites in that order, the space group before relaxing if it isn't P1, the number of arrangements that symmetry makes the same as this one, the relaxed volume in Å³/atom, and the energy in meV per atom above the lowest state of MnSn4HN3 that the search found. These are the 100 lowest of the 1106, in no order.

Mn Sn Sn Sn Mn Sn Sn Sn Sn Sn Mn Sn Sn Sn Mn Sn Sn Mn Sn Sn Sn Sn Sn Sn Sn Mn Sn Sn Sn Sn, ×1, 17.56, +15.4
Mn Sn Mn Sn Sn Sn Sn Sn Sn Sn Mn Sn Mn Sn Mn Sn Sn Sn Sn Sn Mn Sn Sn Sn Sn Sn Sn Sn Sn Sn, ×1, 17.79, +12.3
Mn Sn Sn Sn Mn Mn Sn Sn Sn Sn Sn Sn Mn Sn Sn Mn Sn Mn Sn Sn Sn Sn Sn Sn Sn Sn Sn Sn Sn Sn, ×1, 17.64, +13.0
Mn Sn Mn Sn Mn Mn Sn Sn Sn Sn Mn Sn Mn Sn Sn Sn Sn Sn Sn Sn Sn Sn Sn Sn Sn Sn Sn Sn Sn Sn, ×1, 17.70, +15.0
Sn Sn Mn Sn Mn Mn Sn Sn Sn Sn Sn Sn Mn Sn Sn Mn Sn Sn Sn Sn Mn Sn Sn Sn Sn Sn Sn Sn Sn Sn, ×1, 17.77, +13.2
Sn Sn Sn Sn Sn Mn Sn Sn Sn Sn Mn Sn Mn Sn Mn Mn Sn Sn Sn Mn Sn Sn Sn Sn Sn Sn Sn Sn Sn Sn, ×1, 17.82, +13.2
Mn Sn Mn Sn Mn Sn Sn Sn Sn Sn Mn Sn Sn Sn Mn Sn Sn Sn Sn Sn Mn Sn Sn Sn Sn Sn Sn Sn Sn Sn, ×1, 17.73, +13.2
Mn Sn Mn Sn Mn Sn Sn Sn Sn Sn Sn Sn Mn Sn Sn Sn Sn Sn Sn Sn Mn Sn Sn Sn Sn Mn Sn Sn Sn Sn, ×1, 17.71, +12.9
Sn Sn Sn Sn Mn Sn Sn Sn Sn Sn Mn Sn Mn Sn Sn Mn Sn Mn Sn Sn Mn Sn Sn Sn Sn Sn Sn Sn Sn Sn, ×1, 17.63, +8.1
Sn Sn Sn Sn Sn Mn Sn Sn Sn Sn Mn Sn Mn Sn Mn Mn Sn Mn Sn Sn Sn Sn Sn Sn Sn Sn Sn Sn Sn Sn, ×1, 17.81, +13.7
Mn Sn Mn Sn Sn Mn Sn Sn Sn Sn Sn Sn Mn Sn Mn Sn Sn Sn Sn Sn Sn Sn Sn Sn Sn Mn Sn Sn Sn Sn, ×1, 17.81, +14.8
Mn Sn Mn Sn Sn Mn Sn Sn Sn Sn Mn Sn Sn Sn Mn Mn Sn Sn Sn Sn Sn Sn Sn Sn Sn Sn Sn Sn Sn Sn, ×1, 17.75, +14.5
Mn Sn Mn Sn Sn Mn Sn Sn Sn Sn Mn Sn Mn Sn Sn Sn Sn Sn Sn Mn Sn Sn Sn Sn Sn Sn Sn Sn Sn Sn, ×1, 17.63, +7.1
Mn Sn Mn Sn Sn Mn Sn Sn Sn Sn Mn Sn Sn Sn Sn Sn Sn Sn Sn Mn Mn Sn Sn Sn Sn Sn Sn Sn Sn Sn, ×1, 17.77, +14.0
Sn Sn Mn Sn Sn Mn Sn Sn Sn Sn Mn Sn Mn Sn Sn Sn Sn Sn Sn Mn Sn Sn Sn Sn Sn Mn Sn Sn Sn Sn, ×1, 17.62, +13.9
Mn Sn Mn Sn Sn Sn Sn Sn Sn Sn Sn Sn Sn Sn Mn Mn Sn Sn Sn Mn Sn Sn Sn Sn Sn Mn Sn Sn Sn Sn, ×1, 17.55, +14.8
Mn Sn Mn Sn Sn Mn Sn Sn Sn Mn Sn Sn Mn Sn Sn Sn Sn Sn Sn Sn Sn Sn Sn Sn Sn Mn Sn Sn Sn Sn, ×1, 17.68, +14.2
Mn Sn Mn Sn Sn Sn Sn Sn Sn Sn Mn Sn Sn Sn Mn Sn Sn Sn Sn Mn Mn Sn Sn Sn Sn Sn Sn Sn Sn Sn, ×1, 17.56, +6.6
Mn Sn Mn Sn Sn Sn Sn Sn Sn Sn Mn Sn Mn Sn Mn Sn Sn Sn Sn Mn Sn Sn Sn Sn Sn Sn Sn Sn Sn Sn, ×1, 17.58, +13.7
Sn Sn Sn Sn Mn Mn Sn Sn Sn Sn Mn Sn Mn Sn Mn Mn Sn Sn Sn Sn Sn Sn Sn Sn Sn Sn Sn Sn Sn Sn, ×1, 17.78, +12.7
Mn Sn Mn Sn Sn Sn Sn Sn Sn Sn Sn Sn Mn Sn Sn Sn Sn Sn Sn Mn Mn Sn Sn Sn Sn Mn Sn Sn Sn Sn, ×1, 17.64, +6.4
Sn Sn Sn Sn Mn Mn Sn Sn Sn Sn Sn Sn Mn Sn Sn Mn Sn Sn Sn Sn Mn Sn Sn Sn Sn Mn Sn Sn Sn Sn, ×1, 17.74, +15.2
Mn Sn Sn Sn Sn Mn Sn Sn Sn Sn Sn Sn Sn Sn Mn Sn Sn Mn Sn Mn Mn Sn Sn Sn Sn Sn Sn Sn Sn Sn, ×1, 17.73, +14.0
Mn Sn Mn Sn Sn Mn Sn Sn Sn Sn Sn Sn Sn Sn Mn Sn Sn Sn Sn Mn Sn Sn Sn Sn Sn Mn Sn Sn Sn Sn, ×1, 17.56, +8.2
Mn Sn Mn Sn Sn Sn Sn Sn Sn Sn Mn Sn Mn Sn Sn Mn Sn Sn Sn Mn Sn Sn Sn Sn Sn Sn Sn Sn Sn Sn, ×1, 17.65, +14.4
Mn Sn Mn Sn Sn Mn Sn Sn Sn Mn Mn Sn Sn Sn Mn Sn Sn Sn Sn Sn Sn Sn Sn Sn Sn Sn Sn Sn Sn Sn, ×1, 17.59, +15.2
Mn Sn Mn Sn Mn Mn Sn Sn Sn Sn Mn Sn Sn Sn Mn Sn Sn Sn Sn Sn Sn Sn Sn Sn Sn Sn Sn Sn Sn Sn, ×1, 17.74, +14.7
Mn Sn Sn Sn Mn Mn Sn Sn Sn Sn Sn Sn Mn Sn Sn Sn Sn Sn Sn Mn Mn Sn Sn Sn Sn Sn Sn Sn Sn Sn, ×1, 17.53, +11.0
Mn Sn Sn Sn Mn Sn Sn Sn Sn Sn Sn Sn Mn Sn Sn Mn Sn Mn Sn Sn Mn Sn Sn Sn Sn Sn Sn Sn Sn Sn, ×1, 17.64, +12.9
Mn Sn Mn Sn Mn Sn Sn Sn Sn Sn Mn Sn Mn Sn Sn Sn Sn Sn Sn Sn Mn Sn Sn Sn Sn Sn Sn Sn Sn Sn, ×1, 17.70, +13.4
Sn Sn Sn Sn Mn Sn Sn Sn Sn Sn Sn Sn Mn Sn Sn Mn Sn Mn Sn Sn Mn Sn Sn Sn Sn Mn Sn Sn Sn Sn, ×1, 17.64, +8.7
Mn Sn Mn Sn Sn Mn Sn Sn Sn Sn Mn Sn Mn Sn Mn Sn Sn Sn Sn Sn Sn Sn Sn Sn Sn Sn Sn Sn Sn Sn, ×1, 17.77, +13.3
Mn Sn Mn Sn Sn Sn Sn Sn Sn Sn Mn Sn Sn Sn Mn Mn Sn Sn Sn Sn Mn Sn Sn Sn Sn Sn Sn Sn Sn Sn, ×1, 17.73, +15.0
Sn Sn Sn Sn Mn Sn Sn Sn Sn Sn Mn Sn Sn Sn Mn Mn Sn Mn Sn Sn Mn Sn Sn Sn Sn Sn Sn Sn Sn Sn, ×1, 17.56, +7.5
Sn Sn Sn Sn Mn Sn Sn Sn Sn Sn Mn Sn Mn Sn Mn Mn Sn Mn Sn Sn Sn Sn Sn Sn Sn Sn Sn Sn Sn Sn, ×1, 17.59, +14.9
Sn Sn Sn Sn Sn Sn Sn Sn Sn Sn Mn Sn Mn Sn Mn Mn Sn Mn Sn Sn Mn Sn Sn Sn Sn Sn Sn Sn Sn Sn, ×1, 17.82, +14.4
Mn Sn Mn Sn Sn Sn Sn Sn Sn Sn Sn Sn Mn Sn Mn Sn Sn Sn Sn Sn Mn Sn Sn Sn Sn Mn Sn Sn Sn Sn, ×1, 17.80, +15.2
Mn Sn Mn Sn Sn Mn Sn Sn Sn Sn Mn Sn Sn Sn Mn Sn Sn Sn Sn Mn Sn Sn Sn Sn Sn Sn Sn Sn Sn Sn, ×1, 17.55, +7.0
Mn Sn Mn Sn Mn Sn Sn Sn Sn Sn Mn Sn Sn Sn Sn Sn Sn Sn Sn Mn Mn Sn Sn Sn Sn Sn Sn Sn Sn Sn, ×1, 17.79, +14.2
Mn Sn Mn Sn Sn Sn Sn Sn Sn Sn Sn Sn Mn Sn Sn Mn Sn Sn Sn Mn Sn Sn Sn Sn Sn Mn Sn Sn Sn Sn, ×1, 17.65, +14.2
Sn Sn Sn Sn Mn Sn Sn Sn Sn Sn Mn Sn Mn Sn Mn Mn Sn Sn Sn Sn Mn Sn Sn Sn Sn Sn Sn Sn Sn Sn, ×1, 17.77, +12.7
Mn Sn Mn Sn Sn Sn Sn Sn Sn Sn Mn Sn Mn Sn Sn Sn Sn Sn Sn Mn Mn Sn Sn Sn Sn Sn Sn Sn Sn Sn, ×1, 17.64, +6.5
Sn Sn Sn Sn Mn Mn Sn Sn Sn Sn Mn Sn Mn Sn Sn Mn Sn Sn Sn Sn Mn Sn Sn Sn Sn Sn Sn Sn Sn Sn, ×1, 17.75, +15.3
Mn Sn Mn Sn Sn Sn Sn Sn Sn Sn Sn Sn Sn Sn Mn Sn Sn Mn Sn Sn Mn Sn Sn Sn Sn Mn Sn Sn Sn Sn, ×1, 17.67, +12.9
Mn Sn Mn Sn Mn Mn Sn Sn Sn Sn Sn Sn Sn Sn Sn Sn Sn Sn Sn Mn Sn Sn Sn Sn Sn Mn Sn Sn Sn Sn, ×1, 17.78, +14.7
Mn Sn Mn Sn Sn Sn Sn Sn Sn Sn Sn Sn Sn Sn Mn Sn Sn Sn Sn Mn Mn Sn Sn Sn Sn Mn Sn Sn Sn Sn, ×1, 17.57, +8.6
Mn Sn Sn Sn Mn Mn Sn Sn Sn Sn Sn Sn Mn Sn Mn Mn Sn Sn Sn Sn Sn Sn Sn Sn Sn Sn Sn Sn Sn Sn, ×1, 17.78, +15.4
Mn Sn Sn Sn Sn Mn Sn Sn Sn Sn Sn Sn Mn Sn Sn Sn Sn Mn Sn Mn Mn Sn Sn Sn Sn Sn Sn Sn Sn Sn, ×1, 17.73, +13.3
Mn Sn Mn Sn Sn Mn Sn Sn Sn Sn Mn Sn Sn Sn Sn Mn Sn Sn Sn Mn Sn Sn Sn Sn Sn Sn Sn Sn Sn Sn, ×1, 17.79, +15.1
Mn Sn Mn Sn Sn Mn Sn Sn Sn Sn Sn Sn Mn Sn Sn Sn Sn Sn Sn Mn Sn Sn Sn Sn Sn Mn Sn Sn Sn Sn, ×1, 17.64, +5.8
Mn Sn Mn Sn Sn Mn Sn Sn Sn Sn Sn Sn Sn Sn Sn Sn Sn Sn Sn Mn Mn Sn Sn Sn Sn Mn Sn Sn Sn Sn, ×1, 17.78, +14.9
Sn Sn Sn Sn Sn Mn Sn Sn Sn Sn Mn Sn Mn Sn Sn Mn Sn Mn Sn Mn Sn Sn Sn Sn Sn Sn Sn Sn Sn Sn, ×1, 17.82, +15.0
Mn Sn Mn Sn Sn Mn Sn Sn Sn Mn Mn Sn Mn Sn Sn Sn Sn Sn Sn Sn Sn Sn Sn Sn Sn Sn Sn Sn Sn Sn, ×1, 17.67, +14.7
Sn Sn Mn Sn Sn Sn Sn Sn Sn Sn Mn Sn Mn Sn Mn Mn Sn Sn Sn Sn Mn Sn Sn Sn Sn Sn Sn Sn Sn Sn, ×1, 17.81, +15.0
Mn Sn Sn Sn Mn Mn Sn Sn Sn Sn Sn Sn Mn Sn Sn Sn Sn Mn Sn Sn Sn Sn Sn Sn Sn Mn Sn Sn Sn Sn, ×1, 17.63, +8.2
Sn Sn Mn Sn Mn Mn Sn Sn Sn Sn Mn Sn Mn Sn Sn Mn Sn Sn Sn Sn Sn Sn Sn Sn Sn Sn Sn Sn Sn Sn, ×1, 17.71, +12.7
Mn Sn Sn Sn Mn Sn Sn Sn Sn Sn Mn Sn Sn Sn Mn Mn Sn Mn Sn Sn Sn Sn Sn Sn Sn Sn Sn Sn Sn Sn, ×1, 17.54, +12.0
Mn Sn Sn Sn Mn Sn Sn Sn Sn Sn Sn Sn Sn Sn Mn Sn Sn Mn Sn Sn Mn Sn Sn Sn Sn Mn Sn Sn Sn Sn, ×1, 17.56, +10.5
Mn Sn Mn Sn Mn Mn Sn Sn Sn Sn Sn Sn Mn Sn Sn Sn Sn Sn Sn Sn Mn Sn Sn Sn Sn Sn Sn Sn Sn Sn, ×1, 17.76, +14.2
Mn Sn Sn Sn Sn Sn Sn Sn Sn Sn Mn Sn Sn Sn Mn Mn Sn Mn Sn Sn Mn Sn Sn Sn Sn Sn Sn Sn Sn Sn, ×1, 17.73, +14.4
Mn Sn Sn Sn Sn Mn Sn Sn Sn Sn Mn Sn Mn Sn Mn Sn Sn Sn Sn Mn Sn Sn Sn Sn Sn Sn Sn Sn Sn Sn, ×1, 17.77, +12.8
Sn Sn Mn Sn Mn Sn Sn Sn Sn Sn Sn Sn Mn Sn Sn Mn Sn Sn Sn Sn Mn Sn Sn Sn Sn Mn Sn Sn Sn Sn, ×1, 17.68, +13.3
Mn Sn Sn Sn Sn Mn Sn Sn Sn Sn Sn Sn Mn Sn Sn Sn Sn Sn Sn Mn Mn Sn Sn Sn Sn Mn Sn Sn Sn Sn, ×1, 17.75, +14.3
Mn Sn Mn Sn Mn Mn Sn Sn Sn Sn Sn Sn Sn Sn Mn Mn Sn Sn Sn Sn Sn Sn Sn Sn Sn Sn Sn Sn Sn Sn, ×1, 17.74, +14.4
Mn Sn Sn Sn Sn Sn Sn Sn Sn Sn Sn Sn Mn Sn Mn Sn Sn Sn Sn Mn Mn Sn Sn Sn Sn Mn Sn Sn Sn Sn, ×1, 17.78, +15.2
Mn Sn Sn Sn Mn Mn Sn Sn Sn Sn Sn Sn Mn Sn Sn Sn Sn Sn Sn Mn Sn Sn Sn Sn Sn Mn Sn Sn Sn Sn, ×1, 17.57, +9.4
Sn Sn Mn Sn Sn Mn Sn Sn Sn Sn Sn Sn Sn Sn Mn Mn Sn Mn Sn Sn Sn Sn Sn Sn Sn Mn Sn Sn Sn Sn, ×1, 17.69, +13.3
Mn Sn Sn Sn Sn Mn Sn Sn Sn Sn Sn Sn Mn Sn Sn Sn Sn Mn Sn Mn Sn Sn Sn Sn Sn Mn Sn Sn Sn Sn, ×1, 17.77, +12.5
Sn Sn Mn Sn Sn Mn Sn Sn Sn Sn Mn Sn Mn Sn Sn Mn Sn Sn Sn Mn Sn Sn Sn Sn Sn Sn Sn Sn Sn Sn, ×1, 17.65, +8.8
Mn Sn Mn Sn Sn Mn Sn Sn Sn Sn Sn Sn Mn Sn Sn Sn Sn Sn Sn Mn Mn Sn Sn Sn Sn Sn Sn Sn Sn Sn, ×1, 17.60, +9.9
Sn Sn Mn Sn Sn Mn Sn Sn Sn Sn Sn Sn Mn Sn Sn Sn Sn Sn Sn Mn Mn Sn Sn Sn Sn Mn Sn Sn Sn Sn, ×1, 17.64, +10.9
Mn Sn Sn Sn Sn Sn Sn Sn Sn Sn Sn Sn Sn Sn Mn Sn Sn Mn Sn Mn Mn Sn Sn Sn Sn Mn Sn Sn Sn Sn, ×1, 17.75, +14.0
Sn Sn Mn Sn Sn Sn Sn Sn Sn Sn Mn Sn Sn Sn Mn Mn Sn Mn Sn Sn Mn Sn Sn Sn Sn Sn Sn Sn Sn Sn, ×1, 17.67, +12.4
Mn Sn Sn Sn Sn Sn Sn Sn Sn Sn Mn Sn Mn Sn Sn Sn Sn Mn Sn Mn Mn Sn Sn Sn Sn Sn Sn Sn Sn Sn, ×1, 17.78, +13.8
Sn Sn Mn Sn Sn Sn Sn Sn Sn Sn Sn Sn Mn Sn Sn Mn Sn Sn Sn Mn Mn Sn Sn Sn Sn Mn Sn Sn Sn Sn, ×1, 17.68, +10.6
Mn Sn Mn Sn Sn Sn Sn Sn Sn Sn Mn Sn Mn Sn Sn Sn Sn Sn Sn Mn Sn Sn Sn Sn Sn Mn Sn Sn Sn Sn, ×1, 17.65, +12.1
Mn Sn Sn Sn Sn Mn Sn Sn Sn Sn Mn Sn Sn Sn Mn Sn Sn Mn Sn Mn Sn Sn Sn Sn Sn Sn Sn Sn Sn Sn, ×1, 17.73, +12.5
Sn Sn Mn Sn Mn Mn Sn Sn Sn Sn Mn Sn Sn Sn Mn Mn Sn Sn Sn Sn Sn Sn Sn Sn Sn Sn Sn Sn Sn Sn, ×1, 17.69, +11.7
Mn Sn Sn Sn Sn Mn Sn Sn Sn Sn Mn Sn Sn Sn Mn Mn Sn Mn Sn Sn Sn Sn Sn Sn Sn Sn Sn Sn Sn Sn, ×1, 17.72, +14.4
Mn Sn Sn Sn Sn Sn Sn Sn Sn Sn Mn Sn Mn Sn Mn Sn Sn Sn Sn Mn Mn Sn Sn Sn Sn Sn Sn Sn Sn Sn, ×1, 17.76, +12.1
Sn Sn Mn Sn Mn Sn Sn Sn Sn Sn Mn Sn Mn Sn Sn Mn Sn Sn Sn Sn Mn Sn Sn Sn Sn Sn Sn Sn Sn Sn, ×1, 17.69, +12.4
Sn Sn Mn Sn Sn Mn Sn Sn Sn Sn Mn Sn Mn Sn Mn Mn Sn Sn Sn Sn Sn Sn Sn Sn Sn Sn Sn Sn Sn Sn, ×1, 17.79, +14.8
Mn Sn Sn Sn Sn Mn Sn Sn Sn Sn Mn Sn Mn Sn Sn Sn Sn Sn Sn Mn Mn Sn Sn Sn Sn Sn Sn Sn Sn Sn, ×1, 17.75, +14.7
Mn Sn Sn Sn Sn Mn Sn Sn Sn Sn Sn Sn Mn Sn Mn Sn Sn Sn Sn Mn Sn Sn Sn Sn Sn Mn Sn Sn Sn Sn, ×1, 17.77, +14.6
Mn Sn Sn Sn Sn Sn Sn Sn Sn Sn Mn Sn Mn Sn Mn Sn Sn Mn Sn Sn Mn Sn Sn Sn Sn Sn Sn Sn Sn Sn, ×1, 17.78, +14.7
Mn Sn Sn Sn Mn Mn Sn Sn Sn Sn Mn Sn Mn Sn Sn Sn Sn Mn Sn Sn Sn Sn Sn Sn Sn Sn Sn Sn Sn Sn, ×1, 17.62, +10.0
Sn Sn Mn Sn Mn Mn Sn Sn Sn Sn Sn Sn Mn Sn Sn Mn Sn Sn Sn Sn Sn Sn Sn Sn Sn Mn Sn Sn Sn Sn, ×1, 17.69, +12.2
Mn Sn Sn Sn Mn Sn Sn Sn Sn Sn Mn Sn Mn Sn Mn Sn Sn Sn Sn Sn Mn Sn Sn Sn Sn Sn Sn Sn Sn Sn, ×1, 17.78, +12.3
Mn Sn Sn Sn Sn Mn Sn Sn Sn Sn Sn Sn Sn Sn Mn Sn Sn Mn Sn Mn Sn Sn Sn Sn Sn Mn Sn Sn Sn Sn, ×1, 17.74, +13.4
Mn Sn Mn Sn Sn Mn Sn Sn Sn Sn Sn Sn Mn Sn Mn Sn Sn Sn Sn Mn Sn Sn Sn Sn Sn Sn Sn Sn Sn Sn, ×1, 17.57, +15.3
Mn Sn Mn Sn Sn Mn Sn Sn Sn Sn Sn Sn Sn Sn Mn Sn Sn Sn Sn Mn Mn Sn Sn Sn Sn Sn Sn Sn Sn Sn, ×1, 17.54, +11.9
Mn Sn Sn Sn Sn Sn Sn Sn Sn Sn Sn Sn Mn Sn Sn Sn Sn Mn Sn Mn Mn Sn Sn Sn Sn Mn Sn Sn Sn Sn, ×1, 17.78, +13.7
Sn Sn Mn Sn Sn Sn Sn Sn Sn Sn Mn Sn Mn Sn Sn Mn Sn Sn Sn Mn Mn Sn Sn Sn Sn Sn Sn Sn Sn Sn, ×1, 17.66, +9.4
Mn Sn Sn Sn Mn Mn Sn Sn Sn Sn Sn Sn Mn Sn Mn Sn Sn Sn Sn Sn Sn Sn Sn Sn Sn Mn Sn Sn Sn Sn, ×1, 17.78, +15.2
Mn Sn Sn Sn Sn Sn Sn Sn Sn Sn Mn Sn Sn Sn Mn Sn Sn Mn Sn Mn Mn Sn Sn Sn Sn Sn Sn Sn Sn Sn, ×1, 17.74, +11.9
Mn Sn Mn Sn Sn Sn Sn Sn Sn Sn Sn Sn Sn Sn Mn Mn Sn Sn Sn Mn Mn Sn Sn Sn Sn Sn Sn Sn Sn Sn, ×1, 17.57, +12.5
Mn Sn Sn Sn Sn Mn Sn Sn Sn Sn Mn Sn Mn Sn Sn Sn Sn Mn Sn Mn Sn Sn Sn Sn Sn Sn Sn Sn Sn Sn, ×1, 17.76, +13.9
Mn Sn Mn Sn Sn Mn Sn Sn Sn Sn Sn Sn Mn Sn Sn Mn Sn Sn Sn Mn Sn Sn Sn Sn Sn Sn Sn Sn Sn Sn, ×1, 17.65, +12.4
Sn Sn Mn Sn Sn Mn Sn Sn Sn Sn Sn Sn Mn Sn Sn Mn Sn Sn Sn Mn Sn Sn Sn Sn Sn Mn Sn Sn Sn Sn, ×1, 17.67, +8.7
Sn Sn Mn Sn Mn Mn Sn Sn Sn Sn Sn Sn Sn Sn Sn Mn Sn Sn Sn Sn Sn Sn Sn Sn Mn Mn Sn Sn Sn Sn, ×1, 17.64, +12.9, left the framework

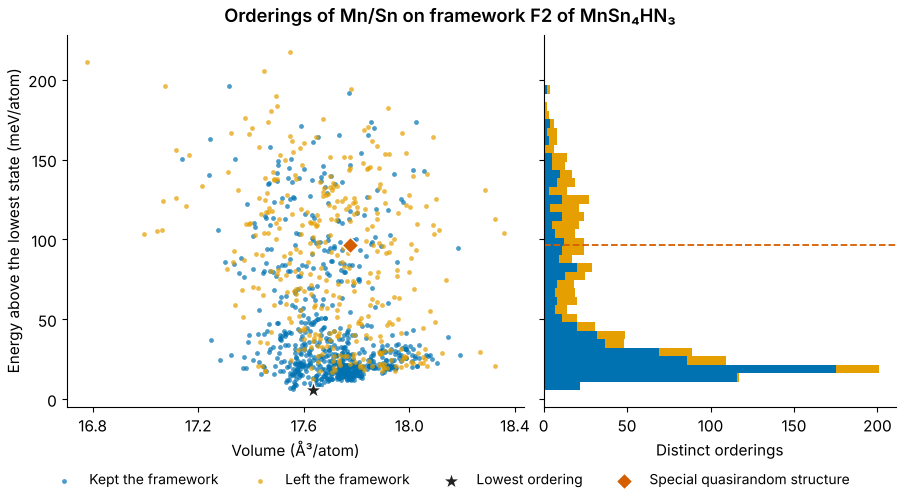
A sample of 1,106 orderings of Mn/Sn in the 54-atom cell of framework F2, weighted towards low energies, lies from +5.8 to +217.6 meV/atom once relaxed. The special quasirandom structure lies at +96.7. In 362 the atoms left the framework.
